# The electronic properties of each polymorph of AlAg10B5Se6S8

The nominal charges in AlAg10B5Se6S8 are Al +3, Ag +1, B +3, Se -2 and S -2. A search with a learned interatomic potential found its low states, of which a few were chosen to stand for the rest. The states were relaxed in DFT (VASP 6.6.1, r²SCAN+rVV10, PAW, a cutoff of 600 eV, no spin-orbit coupling and no U), keeping their symmetry. They were picked by the potential's energies, as the lowest states of the close polymorphs and of some unlike ones, with samples of the orderings, so some low states are left out. The relaxations used a coarser k-mesh than the final energies and bands. A structure is given by its space group, its conventional cell in Å and degrees, and one atom of each site, with its Wyckoff position and fractional coordinates. Wave vectors and meshes refer to the primitive cell that was calculated, which isn't always the one printed. An atom's neighbours are those within 1.2 times the distance of its nearest, with each distance scaled by the two atoms' covalent radii, and any within the sum of those radii.

The states, with their space group (at a looser tolerance than in the listed structures), their energy in meV per atom above the lowest in DFT and in the learned potential, their volume in Å³/atom, and their r²SCAN+rVV10 gap in eV:
F1-1 (one ordering of polymorph F1), P1: 0.0, 0.0, 19.73, 1.21 (2.00 in the hybrid)
S49 (an ordered state), P1: +3.0, +2.8, 19.84, 1.25 (2.03 in the hybrid)
F3-1 (one ordering of polymorph F3), P1: +3.1, +2.1, 19.58, 1.05 (1.84 in the hybrid)
F2-1 (one ordering of polymorph F2), P1: +3.5, +1.7, 19.65, 1.19 (1.99 in the hybrid)
F1-5 (an ordering of polymorph F1), P1: +3.7, +4.0, 19.72, 1.24 (2.03 in the hybrid)
S61 (an ordered state), P1: +4.5, +3.2, 19.63, 1.13 (1.94 in the hybrid)
S124 (an ordered state), P1: +5.5, +4.7, 19.68, 1.20 (2.02 in the hybrid)
S149 (an ordered state), P1: +5.8, +5.2, 19.47, 1.19 (1.98 in the hybrid)
F3-51 (an ordering of polymorph F3), P1: +6.1, +5.7, 19.55, 1.30 (2.11 in the hybrid)
F2-37 (an ordering of polymorph F2), P1: +7.2, +5.4, 19.69, 1.19 (1.99 in the hybrid)
S232 (an ordered state), P1: +7.5, +6.3, 19.68, 1.27 (2.08 in the hybrid)
S150 (an ordered state), P1: +8.2, +5.2, 19.48, 1.12 (1.92 in the hybrid)
F1-32 (an ordering of polymorph F1), P1: +8.5, +10.9, 19.57, 1.31 (2.10 in the hybrid)
F3-219 (an ordering of polymorph F3), P1: +9.7, +9.4, 19.61, 1.28 (2.09 in the hybrid)
F2-253 (an ordering of polymorph F2), P1: +10.8, +9.7, 19.71, 1.16 (1.96 in the hybrid)
F3-410 (an ordering of polymorph F3), P1: +13.7, +14.4, 19.70, 1.40 (2.22 in the hybrid)
F2-476 (an ordering of polymorph F2), P1: +15.1, +15.4, 19.70, 1.24 (2.06 in the hybrid)
F1-167 (an ordering of polymorph F1), P1: +16.8, +18.6, 19.77, 1.25 (2.05 in the hybrid)
F1-SQS (a special quasirandom structure of polymorph F1), P1: +48.5, +49.4, 20.26, 1.60 (2.44 in the hybrid)
The hybrid's share of exact exchange is 1/ε∞. For S49, F1-32, F1-5, F1-167, F3-1, F3-219, F3-410, F3-51, F2-1, F2-253, F2-476, F2-37, S124, S232, S61, S149 and S150 it was taken from another low structure's ε∞. Any other ordering takes its framework's.

The polymorphs in DFT, with the static energy of the lowest state calculated for each, in meV per atom above the lowest of all and then against the competing mixture:
F1: 0.0, +55.5
S49: +3.0, +58.5
F3: +3.1, +58.5
F2: +3.5, +59.0
S61: +4.5, +59.9
S124: +5.5, +60.9
S149: +5.8, +61.2
S232: +7.5, +63.0
S150: +8.2, +63.7
In static DFT AlAg10B5Se6S8 lies 55.5 meV/atom above AlAgSe2, Ag2Se, B2S3 and AlAgS2, which are DFT's lowest mixture of the solids that the potential put in a mixture at any temperature. With the potential's free energies shifted by DFT, the lowest polymorph with DFT and its free energy above the products in meV per atom are F1 at +55.1 at 100 K, F1 at +56.5 at 300 K, F1 at +57.9 at 450 K, F1 at +59.5 at 600 K and F3 at +60.8 at 900 K. On that basis, at 100 K AlAg10B5Se6S8 is unstable, and would split into Ag2Se, AlAgS2, AlAgSe2 and B2S3; at 300, 450, 600 and 900 K it is unstable, and would split into Ag2Se, AlAg9Se6, AlAgS2 and B2S3.

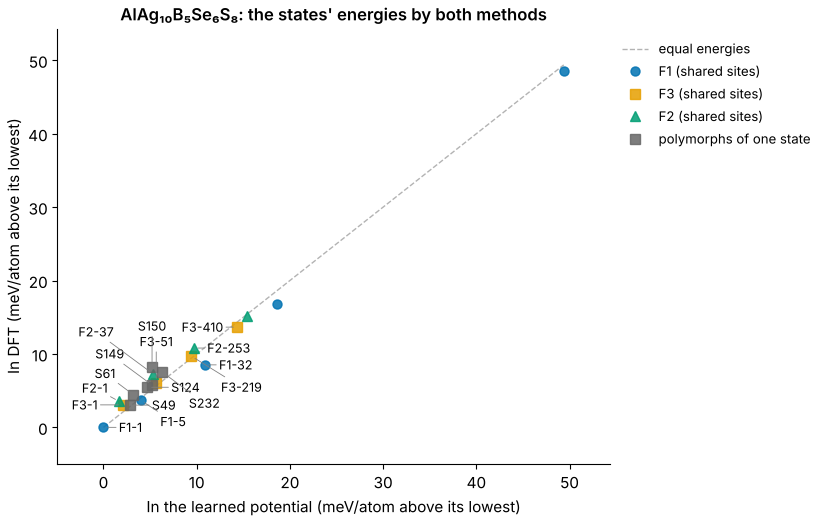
The static energies of the 19 states relaxed in r²SCAN+rVV10 against the learned potential's, by polymorph. Both put F1-1 lowest. After a common shift the two differ by 1.3 meV/atom, as a root mean square.

## Each polymorph's properties

Each polymorph has its own properties, averaged over its own orderings and no others. An ordering's share is the potential's, for all the orderings that it stands for, times the Boltzmann factor of what DFT changes in the energy of its cell. Where one ordering's DFT energy is rough, its polymorph keeps the potential's shares, and DFT moves no weight. An error of 1 meV per atom in a large cell is several kT, so DFT's shares can fall on one ordering by chance, and the average under the potential's own shares follows in brackets. The spread is that over the orderings. The polymorphs' properties are for static structures, with no thermal expansion and no shift of the gap by vibrations.

Polymorph F1 at 100 K: F1-1 100%. That is 1.0 effective orderings, and DFT moved under 0.05% of the weight.
volume: 19.73 Å³/atom, spread 0.00 (19.73)
r²SCAN+rVV10 gap: 1.214 eV, spread 0.000 (1.214)
r²SCAN+rVV10 direct gap: 1.371 eV, spread 0.000 (1.371)
gap in the hybrid: 2.005 eV, spread 0.000 (2.005)
mean inverse hole mass: 0.84 per electron mass, spread 0.00 (0.84)
mean inverse electron mass: 3.32 per electron mass, spread 0.00 (3.32)
framework's ε∞: 7.26

Polymorph F1 at 200 K: F1-1 99%, F1-5 1.2%. That is 1.0 effective orderings, and DFT moved 0.5% of the weight.
volume: 19.73 Å³/atom, spread 0.00 (19.73)
r²SCAN+rVV10 gap: 1.214 eV, spread 0.003 (1.214)
r²SCAN+rVV10 direct gap: 1.371 eV, spread 0.005 (1.371)
gap in the hybrid: 2.005 eV, spread 0.003 (2.005)
mean inverse hole mass: 0.84 per electron mass, spread 0.01 (0.84)
mean inverse electron mass: 3.32 per electron mass, spread 0.01 (3.32)
framework's ε∞: 7.26

Polymorph F1 at 300 K: F1-1 94%, F1-5 5.7%. That is 1.1 effective orderings, and DFT moved 2.4% of the weight.
volume: 19.73 Å³/atom, spread 0.01 (19.73)
r²SCAN+rVV10 gap: 1.215 eV, spread 0.009 (1.214)
r²SCAN+rVV10 direct gap: 1.374 eV, spread 0.013 (1.372)
gap in the hybrid: 2.007 eV, spread 0.009 (2.006)
mean inverse hole mass: 0.84 per electron mass, spread 0.02 (0.84)
mean inverse electron mass: 3.31 per electron mass, spread 0.03 (3.32)
framework's ε∞: 7.26, over 94% of the weight

Polymorph F1 at 450 K: F1-1 78%, F1-5 15%, F1-32 6.5%. That is 1.6 effective orderings, and DFT moved 7.8% of the weight.
volume: 19.72 Å³/atom, spread 0.04 (19.73)
r²SCAN+rVV10 gap: 1.223 eV, spread 0.024 (1.218)
r²SCAN+rVV10 direct gap: 1.384 eV, spread 0.029 (1.377)
gap in the hybrid: 2.015 eV, spread 0.024 (2.009)
mean inverse hole mass: 0.83 per electron mass, spread 0.03 (0.83)
mean inverse electron mass: 3.29 per electron mass, spread 0.06 (3.31)
framework's ε∞: 7.26, over 78% of the weight

Polymorph F1 at 600 K: F1-1 59%, F1-5 21%, F1-32 19%. That is 2.3 effective orderings, and DFT moved 14% of the weight.
volume: 19.70 Å³/atom, spread 0.06 (19.72)
r²SCAN+rVV10 gap: 1.236 eV, spread 0.035 (1.224)
r²SCAN+rVV10 direct gap: 1.400 eV, spread 0.042 (1.386)
gap in the hybrid: 2.028 eV, spread 0.036 (2.016)
mean inverse hole mass: 0.81 per electron mass, spread 0.03 (0.82)
mean inverse electron mass: 3.25 per electron mass, spread 0.09 (3.29)
framework's ε∞: 7.26, over 59% of the weight

Polymorph F1 at 750 K: F1-1 42%, F1-32 32%, F1-5 22%, F1-167 3.1%. That is 3.0 effective orderings, and DFT moved 19% of the weight.
volume: 19.68 Å³/atom, spread 0.08 (19.70)
r²SCAN+rVV10 gap: 1.250 eV, spread 0.040 (1.234)
r²SCAN+rVV10 direct gap: 1.416 eV, spread 0.047 (1.398)
gap in the hybrid: 2.042 eV, spread 0.042 (2.026)
mean inverse hole mass: 0.80 per electron mass, spread 0.04 (0.81)
mean inverse electron mass: 3.21 per electron mass, spread 0.11 (3.26)
framework's ε∞: 7.26, over 42% of the weight

Polymorph F1 at 900 K: F1-32 41%, F1-1 30%, F1-5 21%, F1-167 7.7%. That is 3.2 effective orderings, and DFT moved 19% of the weight.
volume: 19.66 Å³/atom, spread 0.08 (19.69)
r²SCAN+rVV10 gap: 1.259 eV, spread 0.041 (1.244)
r²SCAN+rVV10 direct gap: 1.426 eV, spread 0.047 (1.409)
gap in the hybrid: 2.053 eV, spread 0.042 (2.037)
mean inverse hole mass: 0.79 per electron mass, spread 0.04 (0.80)
mean inverse electron mass: 3.18 per electron mass, spread 0.11 (3.22)
framework's ε∞: 7.26, over 30% of the weight

Polymorph F1 at 1050 K: F1-32 46%, F1-1 22%, F1-5 18%, F1-167 14%. That is 3.2 effective orderings, and DFT moved 17% of the weight.
volume: 19.66 Å³/atom, spread 0.08 (19.68)
r²SCAN+rVV10 gap: 1.265 eV, spread 0.039 (1.252)
r²SCAN+rVV10 direct gap: 1.432 eV, spread 0.046 (1.418)
gap in the hybrid: 2.059 eV, spread 0.040 (2.046)
mean inverse hole mass: 0.78 per electron mass, spread 0.05 (0.79)
mean inverse electron mass: 3.15 per electron mass, spread 0.11 (3.19)
framework's ε∞: 7.26, over 22% of the weight

Polymorph F1 at 1200 K: F1-32 47%, F1-167 21%, F1-1 16%, F1-5 15%. That is 3.1 effective orderings, and DFT moved 14% of the weight.
volume: 19.66 Å³/atom, spread 0.09 (19.68)
r²SCAN+rVV10 gap: 1.268 eV, spread 0.037 (1.258)
r²SCAN+rVV10 direct gap: 1.434 eV, spread 0.045 (1.423)
gap in the hybrid: 2.063 eV, spread 0.038 (2.053)
mean inverse hole mass: 0.77 per electron mass, spread 0.05 (0.78)
mean inverse electron mass: 3.13 per electron mass, spread 0.11 (3.16)
framework's ε∞: 7.26, over 16% of the weight

Polymorph F1 at 1500 K: F1-32 43%, F1-167 36%, F1-5 11%, F1-1 9.1%. That is 2.9 effective orderings, and DFT moved 8.1% of the weight.
volume: 19.67 Å³/atom, spread 0.09 (19.68)
r²SCAN+rVV10 gap: 1.269 eV, spread 0.034 (1.263)
r²SCAN+rVV10 direct gap: 1.431 eV, spread 0.043 (1.425)
gap in the hybrid: 2.065 eV, spread 0.034 (2.059)
mean inverse hole mass: 0.75 per electron mass, spread 0.05 (0.76)
mean inverse electron mass: 3.09 per electron mass, spread 0.10 (3.11)
framework's ε∞: 7.26, over 9.1% of the weight

Polymorph F1 at 1800 K: F1-167 49%, F1-32 37%, F1-5 7.9%, F1-1 5.7%. That is 2.6 effective orderings, and DFT moved 4.7% of the weight.
volume: 19.69 Å³/atom, spread 0.09 (19.69)
r²SCAN+rVV10 gap: 1.267 eV, spread 0.031 (1.263)
r²SCAN+rVV10 direct gap: 1.426 eV, spread 0.042 (1.423)
gap in the hybrid: 2.064 eV, spread 0.030 (2.061)
mean inverse hole mass: 0.74 per electron mass, spread 0.05 (0.74)
mean inverse electron mass: 3.07 per electron mass, spread 0.09 (3.08)
framework's ε∞: 7.26, over 5.7% of the weight

Polymorph S49, which is taken as one ordered structure:
volume: 19.84 Å³/atom
r²SCAN+rVV10 gap: 1.254 eV
r²SCAN+rVV10 direct gap: 1.379 eV
gap in the hybrid: 2.030 eV
mean inverse hole mass: 0.48 per electron mass
mean inverse electron mass: 3.08 per electron mass

Polymorph F3 at 100 K: F3-1 100%. That is 1.0 effective orderings, and DFT moved 0.1% of the weight.
volume: 19.58 Å³/atom, spread 0.00 (19.58)
r²SCAN+rVV10 gap: 1.046 eV, spread 0.006 (1.046)
r²SCAN+rVV10 direct gap: 1.239 eV, spread 0.001 (1.239)
gap in the hybrid: 1.837 eV, spread 0.006 (1.837)
mean inverse hole mass: 1.07 per electron mass, spread 0.02 (1.07)
mean inverse electron mass: 3.66 per electron mass, spread 0.01 (3.66)

Polymorph F3 at 200 K: F3-1 96%, F3-51 4.0%. That is 1.1 effective orderings, and DFT moved 3.4% of the weight.
volume: 19.58 Å³/atom, spread 0.01 (19.58)
r²SCAN+rVV10 gap: 1.056 eV, spread 0.050 (1.048)
r²SCAN+rVV10 direct gap: 1.242 eV, spread 0.012 (1.239)
gap in the hybrid: 1.848 eV, spread 0.053 (1.839)
mean inverse hole mass: 1.04 per electron mass, spread 0.13 (1.06)
mean inverse electron mass: 3.64 per electron mass, spread 0.08 (3.66)

Polymorph F3 at 300 K: F3-1 85%, F3-51 15%. That is 1.3 effective orderings, and DFT moved 10% of the weight.
volume: 19.57 Å³/atom, spread 0.01 (19.58)
r²SCAN+rVV10 gap: 1.084 eV, spread 0.091 (1.058)
r²SCAN+rVV10 direct gap: 1.248 eV, spread 0.022 (1.242)
gap in the hybrid: 1.877 eV, spread 0.096 (1.850)
mean inverse hole mass: 0.97 per electron mass, spread 0.24 (1.04)
mean inverse electron mass: 3.60 per electron mass, spread 0.14 (3.64)

Polymorph F3 at 450 K: F3-1 65%, F3-51 33%, F3-219 2.4%. That is 1.9 effective orderings, and DFT moved 17% of the weight.
volume: 19.57 Å³/atom, spread 0.01 (19.57)
r²SCAN+rVV10 gap: 1.136 eV, spread 0.122 (1.093)
r²SCAN+rVV10 direct gap: 1.262 eV, spread 0.031 (1.251)
gap in the hybrid: 1.932 eV, spread 0.128 (1.887)
mean inverse hole mass: 0.83 per electron mass, spread 0.32 (0.94)
mean inverse electron mass: 3.52 per electron mass, spread 0.19 (3.59)

Polymorph F3 at 600 K: F3-1 44%, F3-51 42%, F3-219 11%, F3-410 2.4%. That is 2.6 effective orderings, and DFT moved 18% of the weight.
volume: 19.57 Å³/atom, spread 0.03 (19.57)
r²SCAN+rVV10 gap: 1.189 eV, spread 0.128 (1.143)
r²SCAN+rVV10 direct gap: 1.278 eV, spread 0.039 (1.264)
gap in the hybrid: 1.989 eV, spread 0.136 (1.940)
mean inverse hole mass: 0.69 per electron mass, spread 0.33 (0.81)
mean inverse electron mass: 3.44 per electron mass, spread 0.20 (3.51)

Polymorph F3 at 750 K: F3-51 40%, F3-1 26%, F3-219 22%, F3-410 11%. That is 3.4 effective orderings, and DFT moved 15% of the weight.
volume: 19.59 Å³/atom, spread 0.05 (19.58)
r²SCAN+rVV10 gap: 1.240 eV, spread 0.121 (1.195)
r²SCAN+rVV10 direct gap: 1.301 eV, spread 0.053 (1.282)
gap in the hybrid: 2.045 eV, spread 0.130 (1.997)
mean inverse hole mass: 0.58 per electron mass, spread 0.29 (0.68)
mean inverse electron mass: 3.36 per electron mass, spread 0.19 (3.43)

Polymorph F3 at 900 K: F3-51 31%, F3-219 28%, F3-410 26%, F3-1 15%. That is 3.8 effective orderings, and DFT moved 15% of the weight.
volume: 19.61 Å³/atom, spread 0.06 (19.59)
r²SCAN+rVV10 gap: 1.283 eV, spread 0.108 (1.242)
r²SCAN+rVV10 direct gap: 1.327 eV, spread 0.063 (1.303)
gap in the hybrid: 2.093 eV, spread 0.118 (2.048)
mean inverse hole mass: 0.50 per electron mass, spread 0.23 (0.57)
mean inverse electron mass: 3.28 per electron mass, spread 0.18 (3.35)

Polymorph F3 at 1050 K: F3-410 43%, F3-219 28%, F3-51 21%, F3-1 7.8%. That is 3.2 effective orderings, and DFT moved 17% of the weight.
volume: 19.63 Å³/atom, spread 0.06 (19.61)
r²SCAN+rVV10 gap: 1.315 eV, spread 0.095 (1.281)
r²SCAN+rVV10 direct gap: 1.351 eV, spread 0.066 (1.326)
gap in the hybrid: 2.130 eV, spread 0.104 (2.091)
mean inverse hole mass: 0.46 per electron mass, spread 0.18 (0.51)
mean inverse electron mass: 3.23 per electron mass, spread 0.17 (3.29)

Polymorph F3 at 1200 K: F3-410 57%, F3-219 25%, F3-51 14%, F3-1 4.3%. That is 2.5 effective orderings, and DFT moved 16% of the weight.
volume: 19.65 Å³/atom, spread 0.06 (19.63)
r²SCAN+rVV10 gap: 1.339 eV, spread 0.082 (1.311)
r²SCAN+rVV10 direct gap: 1.371 eV, spread 0.064 (1.349)
gap in the hybrid: 2.156 eV, spread 0.090 (2.126)
mean inverse hole mass: 0.44 per electron mass, spread 0.13 (0.47)
mean inverse electron mass: 3.18 per electron mass, spread 0.15 (3.23)

Polymorph F3 at 1500 K: F3-410 76%, F3-219 16%, F3-51 6.3%, F3-1 1.4%. That is 1.6 effective orderings, and DFT moved 10% of the weight.
volume: 19.67 Å³/atom, spread 0.05 (19.66)
r²SCAN+rVV10 gap: 1.367 eV, spread 0.061 (1.352)
r²SCAN+rVV10 direct gap: 1.396 eV, spread 0.053 (1.383)
gap in the hybrid: 2.187 eV, spread 0.067 (2.171)
mean inverse hole mass: 0.42 per electron mass, spread 0.08 (0.43)
mean inverse electron mass: 3.13 per electron mass, spread 0.11 (3.16)

Polymorph F3 at 1800 K: F3-410 87%, F3-219 10%, F3-51 2.9%. That is 1.3 effective orderings, and DFT moved 5.4% of the weight.
volume: 19.69 Å³/atom, spread 0.04 (19.68)
r²SCAN+rVV10 gap: 1.381 eV, spread 0.045 (1.374)
r²SCAN+rVV10 direct gap: 1.410 eV, spread 0.041 (1.403)
gap in the hybrid: 2.203 eV, spread 0.050 (2.195)
mean inverse hole mass: 0.41 per electron mass, spread 0.05 (0.41)
mean inverse electron mass: 3.10 per electron mass, spread 0.09 (3.12)

Polymorph F2 at 100 K: F2-1 100%. That is 1.0 effective orderings, and the weights are the potential's.
volume: 19.65 Å³/atom, spread 0.00 (19.65)
r²SCAN+rVV10 gap: 1.189 eV
r²SCAN+rVV10 direct gap: 1.289 eV
gap in the hybrid: 1.989 eV
mean inverse hole mass: 0.62 per electron mass, spread 0.00 (0.62)
mean inverse electron mass: 3.49 per electron mass

Polymorph F2 at 200 K: F2-1 100%. That is 1.0 effective orderings, and DFT moved 0.1% of the weight.
volume: 19.66 Å³/atom, spread 0.00 (19.66)
r²SCAN+rVV10 gap: 1.189 eV, spread 0.000 (1.189)
r²SCAN+rVV10 direct gap: 1.289 eV, spread 0.002 (1.289)
gap in the hybrid: 1.989 eV, spread 0.000 (1.989)
mean inverse hole mass: 0.62 per electron mass, spread 0.01 (0.62)
mean inverse electron mass: 3.49 per electron mass, spread 0.00 (3.49)

Polymorph F2 at 300 K: F2-1 94%, F2-37 5.8%. That is 1.1 effective orderings, and DFT moved 0.5% of the weight.
volume: 19.66 Å³/atom, spread 0.01 (19.66)
r²SCAN+rVV10 gap: 1.188 eV, spread 0.001 (1.188)
r²SCAN+rVV10 direct gap: 1.288 eV, spread 0.006 (1.288)
gap in the hybrid: 1.989 eV, spread 0.001 (1.989)
mean inverse hole mass: 0.62 per electron mass, spread 0.02 (0.63)
mean inverse electron mass: 3.49 per electron mass, spread 0.00 (3.49)

Polymorph F2 at 450 K: F2-1 70%, F2-37 25%, F2-253 4.8%. That is 1.8 effective orderings, and DFT moved 3.4% of the weight.
volume: 19.67 Å³/atom, spread 0.02 (19.66)
r²SCAN+rVV10 gap: 1.187 eV, spread 0.007 (1.187)
r²SCAN+rVV10 direct gap: 1.280 eV, spread 0.015 (1.281)
gap in the hybrid: 1.986 eV, spread 0.007 (1.987)
mean inverse hole mass: 0.64 per electron mass, spread 0.05 (0.64)
mean inverse electron mass: 3.49 per electron mass, spread 0.02 (3.49)

Polymorph F2 at 600 K: F2-1 38%, F2-37 36%, F2-253 22%, F2-476 3.4%. That is 3.0 effective orderings, and DFT moved 14% of the weight.
volume: 19.68 Å³/atom, spread 0.02 (19.67)
r²SCAN+rVV10 gap: 1.183 eV, spread 0.016 (1.184)
r²SCAN+rVV10 direct gap: 1.267 eV, spread 0.021 (1.272)
gap in the hybrid: 1.983 eV, spread 0.018 (1.984)
mean inverse hole mass: 0.63 per electron mass, spread 0.11 (0.66)
mean inverse electron mass: 3.50 per electron mass, spread 0.04 (3.49)

Polymorph F2 at 750 K: F2-253 37%, F2-37 30%, F2-1 17%, F2-476 15%. That is 3.5 effective orderings, and DFT moved 22% of the weight.
volume: 19.69 Å³/atom, spread 0.02 (19.68)
r²SCAN+rVV10 gap: 1.185 eV, spread 0.027 (1.181)
r²SCAN+rVV10 direct gap: 1.256 eV, spread 0.020 (1.262)
gap in the hybrid: 1.986 eV, spread 0.032 (1.981)
mean inverse hole mass: 0.56 per electron mass, spread 0.21 (0.64)
mean inverse electron mass: 3.50 per electron mass, spread 0.06 (3.50)

Polymorph F2 at 900 K: F2-253 40%, F2-476 33%, F2-37 20%, F2-1 7.4%. That is 3.2 effective orderings, and DFT moved 22% of the weight.
volume: 19.70 Å³/atom, spread 0.01 (19.69)
r²SCAN+rVV10 gap: 1.194 eV, spread 0.035 (1.182)
r²SCAN+rVV10 direct gap: 1.252 eV, spread 0.016 (1.255)
gap in the hybrid: 1.998 eV, spread 0.042 (1.983)
mean inverse hole mass: 0.46 per electron mass, spread 0.27 (0.59)
mean inverse electron mass: 3.48 per electron mass, spread 0.07 (3.50)

Polymorph F2 at 1050 K: F2-476 49%, F2-253 35%, F2-37 13%, F2-1 3.3%. That is 2.6 effective orderings, and DFT moved 25% of the weight.
volume: 19.70 Å³/atom, spread 0.01 (19.70)
r²SCAN+rVV10 gap: 1.204 eV, spread 0.037 (1.188)
r²SCAN+rVV10 direct gap: 1.252 eV, spread 0.014 (1.251)
gap in the hybrid: 2.010 eV, spread 0.046 (1.991)
mean inverse hole mass: 0.36 per electron mass, spread 0.28 (0.51)
mean inverse electron mass: 3.46 per electron mass, spread 0.08 (3.49)

Polymorph F2 at 1200 K: F2-476 62%, F2-253 28%, F2-37 7.9%, F2-1 1.6%. That is 2.1 effective orderings, and DFT moved 23% of the weight.
volume: 19.70 Å³/atom, spread 0.01 (19.70)
r²SCAN+rVV10 gap: 1.213 eV, spread 0.037 (1.197)
r²SCAN+rVV10 direct gap: 1.253 eV, spread 0.012 (1.251)
gap in the hybrid: 2.022 eV, spread 0.045 (2.002)
mean inverse hole mass: 0.29 per electron mass, spread 0.27 (0.42)
mean inverse electron mass: 3.44 per electron mass, spread 0.08 (3.47)

Polymorph F2 at 1500 K: F2-476 80%, F2-253 17%, F2-37 3.2%. That is 1.5 effective orderings, and DFT moved 14% of the weight.
volume: 19.70 Å³/atom, spread 0.01 (19.70)
r²SCAN+rVV10 gap: 1.225 eV, spread 0.031 (1.215)
r²SCAN+rVV10 direct gap: 1.255 eV, spread 0.009 (1.253)
gap in the hybrid: 2.037 eV, spread 0.038 (2.024)
mean inverse hole mass: 0.19 per electron mass, spread 0.22 (0.27)
mean inverse electron mass: 3.42 per electron mass, spread 0.07 (3.44)

Polymorph F2 at 1800 K: F2-476 89%, F2-253 10%, F2-37 1.4%. That is 1.2 effective orderings, and DFT moved 7.2% of the weight.
volume: 19.70 Å³/atom, spread 0.00 (19.70)
r²SCAN+rVV10 gap: 1.232 eV, spread 0.025 (1.227)
r²SCAN+rVV10 direct gap: 1.256 eV, spread 0.007 (1.255)
gap in the hybrid: 2.045 eV, spread 0.030 (2.039)
mean inverse hole mass: 0.14 per electron mass, spread 0.17 (0.18)
mean inverse electron mass: 3.40 per electron mass, spread 0.05 (3.41)

Polymorph S61, which is taken as one ordered structure:
volume: 19.63 Å³/atom
r²SCAN+rVV10 gap: 1.132 eV
r²SCAN+rVV10 direct gap: 1.194 eV
gap in the hybrid: 1.937 eV
mean inverse hole mass: 0.46 per electron mass
mean inverse electron mass: 3.81 per electron mass

Polymorph S124, which is taken as one ordered structure:
volume: 19.68 Å³/atom
r²SCAN+rVV10 gap: 1.203 eV
r²SCAN+rVV10 direct gap: 1.272 eV
gap in the hybrid: 2.018 eV
mean inverse hole mass: 0.71 per electron mass
mean inverse electron mass: 3.94 per electron mass

Polymorph S149, which is taken as one ordered structure:
volume: 19.47 Å³/atom
r²SCAN+rVV10 gap: 1.189 eV
r²SCAN+rVV10 direct gap: 1.266 eV
gap in the hybrid: 1.984 eV
mean inverse hole mass: 0.56 per electron mass
mean inverse electron mass: 3.60 per electron mass

Polymorph S232, which is taken as one ordered structure:
volume: 19.68 Å³/atom
r²SCAN+rVV10 gap: 1.271 eV
r²SCAN+rVV10 direct gap: 1.272 eV
gap in the hybrid: 2.083 eV
mean inverse hole mass: 0.88 per electron mass
mean inverse electron mass: 3.36 per electron mass

Polymorph S150, which is taken as one ordered structure:
volume: 19.48 Å³/atom
r²SCAN+rVV10 gap: 1.125 eV
r²SCAN+rVV10 direct gap: 1.226 eV
gap in the hybrid: 1.922 eV
mean inverse hole mass: 0.80 per electron mass
mean inverse electron mass: 3.42 per electron mass

The average r²SCAN+rVV10 gap of polymorph F1 at 300 K, as each ordering's share times its value:
F1-1: 0.9364 × 1.214 = 1.1363
F1-5: 0.0573 × 1.237 = 0.0709
F1-32: 0.0063 × 1.306 = 0.0082
The sum is 1.2154 over shares of 1.0000, which gives 1.215 eV.

The average r²SCAN+rVV10 gap of polymorph F1 at 900 K, as each ordering's share times its value:
F1-32: 0.4145 × 1.306 = 0.5413
F1-1: 0.3015 × 1.214 = 0.3659
F1-5: 0.2069 × 1.237 = 0.2559
F1-167: 0.0771 × 1.248 = 0.0962
The sum is 1.2593 over shares of 1.0000, which gives 1.259 eV.

The average r²SCAN+rVV10 gap of polymorph F3 at 300 K, as each ordering's share times its value:
F3-1: 0.8513 × 1.046 = 0.8905
F3-51: 0.1479 × 1.302 = 0.1926
F3-219: 0.0008 × 1.277 = 0.0010
The sum is 1.0841 over shares of 1.0000, which gives 1.084 eV.

The average r²SCAN+rVV10 gap of polymorph F3 at 900 K, as each ordering's share times its value:
F3-51: 0.3081 × 1.302 = 0.4012
F3-219: 0.2829 × 1.277 = 0.3612
F3-410: 0.2638 × 1.397 = 0.3685
F3-1: 0.1452 × 1.046 = 0.1519
The sum is 1.2828 over shares of 1.0000, which gives 1.283 eV.

The average r²SCAN+rVV10 gap of polymorph F2 at 300 K, as each ordering's share times its value:
F2-1: 0.9406 × 1.189 = 1.1181
F2-37: 0.0584 × 1.185 = 0.0692
F2-253: 0.0010 × 1.159 = 0.0012
The sum is 1.1885 over shares of 1.0000, which gives 1.188 eV.

The average r²SCAN+rVV10 gap of polymorph F2 at 900 K, as each ordering's share times its value:
F2-253: 0.3955 × 1.159 = 0.4585
F2-476: 0.3266 × 1.241 = 0.4052
F2-37: 0.2035 × 1.185 = 0.2412
F2-1: 0.0745 × 1.189 = 0.0885
The sum is 1.1936 over shares of 1.0001, which gives 1.193 eV.

The mean density of states of polymorph F1 at 300 K, per eV and atom, every 0.2 eV from -8 eV, with each ordering's valence top or Fermi level at 0:
0.01 0.17 0.16 0.10 0.16 0.16 0.26 0.36 0.25 0.27 0.22 0.50 0.60 0.55 0.71 0.96 1.20 1.39 1.47 1.53 1.62 1.77 1.79 1.86 1.85 1.33 1.01 0.88 0.76 0.61 0.57 0.63 0.59 0.67 0.64 0.55 0.51 0.45 0.47 0.32 0.08 0.00 0.00 0.00 0.00 0.00 0.01 0.01 0.05 0.21 0.32 0.22 0.36 0.30 0.31 0.32 0.32 0.41 0.29 0.45 0.43 0.45 0.43 0.52 0.50 0.52 0.48 0.51 0.49 0.52 0.50 0.52 0.51 0.55 0.50 0.55

The mean density of states of polymorph F1 at 900 K, per eV and atom, every 0.2 eV from -8 eV, with each ordering's valence top or Fermi level at 0:
0.01 0.11 0.21 0.07 0.12 0.17 0.22 0.31 0.30 0.27 0.24 0.41 0.55 0.53 0.67 0.87 1.13 1.32 1.42 1.53 1.59 1.73 1.79 1.84 1.88 1.54 1.08 0.91 0.79 0.66 0.59 0.60 0.62 0.61 0.66 0.57 0.56 0.49 0.49 0.39 0.13 0.01 0.00 0.00 0.00 0.00 0.01 0.01 0.04 0.19 0.30 0.21 0.30 0.30 0.31 0.32 0.33 0.40 0.33 0.40 0.44 0.42 0.41 0.50 0.49 0.52 0.48 0.52 0.48 0.50 0.51 0.51 0.53 0.55 0.51 0.54

The mean density of states of polymorph F3 at 300 K, per eV and atom, every 0.2 eV from -8 eV, with each ordering's valence top or Fermi level at 0:
0.18 0.14 0.03 0.08 0.11 0.16 0.22 0.31 0.38 0.30 0.31 0.50 0.50 0.55 0.75 0.92 1.10 1.25 1.44 1.63 1.62 1.66 1.80 1.99 1.96 1.45 1.00 0.85 0.76 0.64 0.55 0.61 0.60 0.65 0.62 0.62 0.41 0.37 0.46 0.38 0.12 0.00 0.00 0.00 0.00 0.00 0.00 0.01 0.13 0.24 0.20 0.21 0.34 0.29 0.33 0.39 0.42 0.39 0.37 0.39 0.41 0.42 0.42 0.44 0.52 0.49 0.49 0.49 0.47 0.52 0.54 0.52 0.53

The mean density of states of polymorph F3 at 900 K, per eV and atom, every 0.2 eV from -8 eV, with each ordering's valence top or Fermi level at 0:
0.07 0.22 0.06 0.05 0.11 0.13 0.19 0.29 0.31 0.33 0.38 0.48 0.47 0.46 0.65 0.80 0.99 1.20 1.36 1.47 1.56 1.69 1.79 1.97 2.04 1.73 1.16 0.91 0.75 0.68 0.60 0.58 0.64 0.65 0.64 0.61 0.50 0.42 0.46 0.42 0.19 0.01 0.00 0.00 0.00 0.00 0.00 0.01 0.05 0.23 0.23 0.20 0.29 0.29 0.31 0.37 0.40 0.38 0.39 0.43 0.39 0.43 0.43 0.45 0.47 0.49 0.46 0.48 0.49 0.49 0.53 0.52 0.51

The mean density of states of polymorph F2 at 300 K, per eV and atom, every 0.2 eV from -8 eV, with each ordering's valence top or Fermi level at 0:
0.03 0.23 0.08 0.05 0.14 0.20 0.26 0.33 0.29 0.31 0.29 0.43 0.55 0.72 0.73 0.91 1.11 1.33 1.38 1.53 1.53 1.67 1.91 2.17 1.95 1.30 0.96 0.83 0.72 0.68 0.56 0.61 0.64 0.66 0.56 0.54 0.53 0.51 0.34 0.31 0.11 0.00 0.00 0.00 0.00 0.00 0.01 0.00 0.10 0.26 0.21 0.27 0.28 0.33 0.33 0.37 0.39 0.36 0.34 0.41 0.44 0.44 0.50 0.48 0.52 0.49 0.49 0.53 0.50 0.53 0.48 0.45 0.48

The mean density of states of polymorph F2 at 900 K, per eV and atom, every 0.2 eV from -8 eV, with each ordering's valence top or Fermi level at 0:
0.02 0.20 0.11 0.04 0.11 0.17 0.23 0.28 0.32 0.34 0.33 0.41 0.52 0.69 0.77 0.90 1.11 1.31 1.36 1.49 1.54 1.62 1.84 2.11 2.04 1.40 0.99 0.84 0.76 0.66 0.60 0.60 0.63 0.66 0.58 0.55 0.56 0.50 0.37 0.30 0.13 0.00 0.00 0.00 0.00 0.00 0.01 0.01 0.09 0.23 0.21 0.28 0.30 0.32 0.32 0.33 0.38 0.37 0.37 0.40 0.44 0.44 0.48 0.49 0.50 0.49 0.47 0.53 0.50 0.53 0.51 0.47 0.47

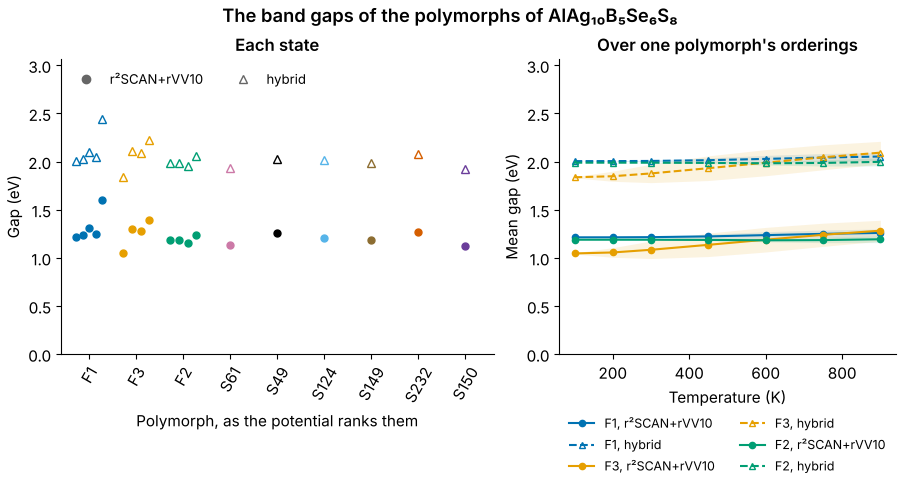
Left, the gaps of each polymorph's states that have DFT, with the hybrid's as triangles; in r²SCAN+rVV10 F1 has 1.21 to 1.60 eV, counting the cell that began quasirandom. Right, each polymorph with shared sites averaged over its own static orderings alone, with their spread shaded. In r²SCAN+rVV10 F1 has 1.22 eV at 300 K and 1.26 at 900 K; F3 has 1.08 eV at 300 K and 1.28 at 900 K; F2 has 1.19 eV at 300 K and 1.19 at 900 K.

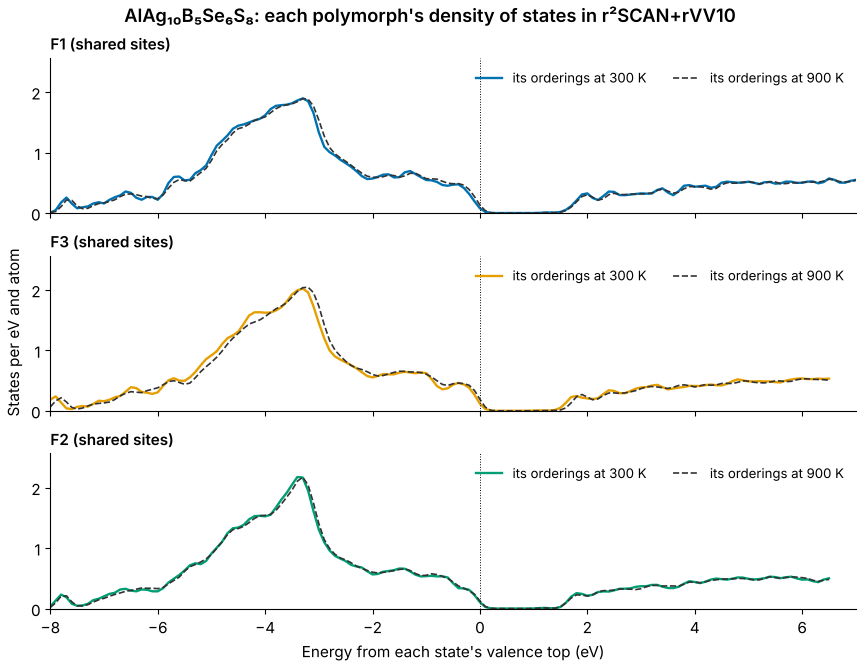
The density of states of F1, F3 and F2, the lowest 3 polymorphs in the potential at 300 K that have DFT. F1, F3 and F2 are each averaged over its own static orderings, as weighted at 300 and 900 K. Each state's valence top is put at 0, and each is smeared by 0.1 eV.
